# Isotope shifts of the vibrations: Lu2Cr3I12F3, polymorph S1

The nominal charges in Lu2Cr3I12F3 are Lu +3, Cr +3, I -1 and F -1.

The modes are from r²SCAN+rVV10 with a Hubbard U of 3.8 eV on Cr, in our DFT code. The log of the vibrations tells of the spins and the U.

Changing an isotope changes the masses and leaves the force constants alone, so the shifts show which atoms each line belongs to. The dynamical matrix was built again from the force constants that were calculated for the vibrations at Γ, with each of the elements below in turn given another mass, and modes were paired by the overlap of their eigenvectors. A star marks a pair whose squared overlap is under 0.7, where the new mass mixes neighbouring modes and the shift means little. The masses are physical constants.

| Element | Usual mass (amu) | Substituted mass (amu) |
| --- | --- | --- |
| Cr | 51.996 | 53.939 |

| cm⁻¹ | Symmetry | Cr's share (%), and shift with ⁵⁴Cr (cm⁻¹) |
| --- | --- | --- |
| 19.7 | Bg | 4, -0.02 |
| 21.5 | Au | 2, -0.01 |
| 22.9 | Bu | 4, -0.02 |
| 24.2 | Ag | 5, -0.02 |
| 26.1 | Bu | 3, -0.01 |
| 28.6 | Bg | 6, -0.03 |
| 29.6 | Au | 3, -0.02 |
| 33.3 | Ag | 2, -0.01 |
| 33.8 | Au | 1, -0.01 |
| 36.9 | Bg | 6, -0.04 |
| 38.8 | Ag | 1, -0.01 |
| 40.5 | Bg | 3, -0.02 |
| 41.2 | Bu | 3, -0.02 |
| 41.2 | Au | 2, -0.01 |
| 44.3 | Bu | 2, -0.01 |
| 45.1 | Au | 1, -0.01 |
| 45.9 | Ag | 5, -0.04 |
| 46.0 | Bg | 2, -0.02 |
| 47.2 | Ag | 4, -0.03 |
| 50.2 | Bg | 2, -0.02 |
| 50.3 | Bu | 1, -0.01 |
| 52.8 | Ag | 1, -0.01 |
| 52.9 | Bu | 4, -0.04 |
| 55.1 | Ag | 0, 0.00 |
| 57.8 | Bu | 5, -0.05 |
| 57.9 | Au | 6, -0.07 |
| 59.5 | Bg | 6, -0.06 |
| 60.4 | Bu | 3, -0.03 |
| 61.8 | Ag | 1, -0.01 |
| 62.5 | Bu | 5, -0.06 |
| 64.0 | Ag | 5, -0.06 |
| 65.5 | Bg | 9, -0.11 |
| 65.9 | Au | 8, -0.10 |
| 66.6 | Bu | 2, -0.02 |
| 70.4 | Ag | 1, -0.02 |
| 70.7 | Au | 8, -0.11 |
| 76.4 | Au | 7, -0.09 |
| 77.5 | Ag | 1, -0.02 |
| 77.8 | Bu | 3, -0.04 |
| 78.1 | Bg | 11, -0.16 |
| 82.7 | Ag | 5, -0.08 |
| 84.9 | Bg | 9, -0.14 |
| 85.5 | Bu | 6, -0.10 |
| 86.5 | Au | 7, -0.12 |
| 86.7 | Ag | 7, -0.11 |
| 90.0 | Bg | 9, -0.16 |
| 90.9 | Bu | 6, -0.11 |
| 91.8 | Bg | 1, -0.01 |
| 92.7 | Au | 1, -0.01 |
| 93.7 | Ag | 9, -0.16 |
| 94.2 | Bu | 4, -0.07 |
| 97.5 | Bg | 0, 0.00 |
| 98.5 | Au | 0, 0.00 |
| 98.5 | Bg | 0, 0.00 |
| 98.6 | Ag | 0, 0.00 |
| 99.5 | Au | 0, 0.00 |
| 99.8 | Bu | 1, -0.01 |
| 102.7 | Bg | 1, -0.01 |
| 103.3 | Ag | 1, -0.01 |
| 105.3 | Au | 0, 0.00 |
| 106.2 | Bu | 0, -0.01 |
| 106.2 | Ag | 1, -0.02 |
| 106.4 | Bu | 1, -0.01 |
| 106.4 | Ag | 0, 0.00 |
| 107.3 | Bg | 0, 0.00 |
| 111.9 | Bg | 1, -0.01 |
| 112.5 | Ag | 1, -0.01 |
| 113.4 | Bu | 0, -0.01 |
| 115.2 | Bu | 0, -0.01 |
| 115.3 | Au | 0, -0.01 |
| 116.3 | Au | 0, 0.00 |
| 117.2 | Ag | 0, 0.00 |
| 117.3 | Ag | 0, -0.01 |
| 118.1 | Bg | 0, 0.00 |
| 119.3 | Au | 0, 0.00 |
| 124.5 | Bu | 0, 0.00 |
| 125.9 | Ag | 0, 0.00 |
| 127.0 | Bg | 1, -0.02 |
| 129.4 | Au | 0, -0.01 |
| 138.0 | Bu | 0, 0.00 |
| 140.4 | Ag | 0, 0.00 |
| 143.8 | Bu | 0, -0.01 |
| 144.1 | Ag | 0, -0.01 |
| 156.3 | Bg | 1, -0.02 |
| 166.0 | Ag | 1, -0.03 |
| 168.1 | Au | 1, -0.05 |
| 181.2 | Bu | 4, -0.16 |
| 210.0 | Au | 85, -3.23 |
| 210.3 | Bg | 85, -3.24 |
| 214.0 | Bu | 83, -3.19 |
| 215.8 | Au | 86, -3.36 |
| 216.3 | Bg | 86, -3.38 |
| 217.1 | Ag | 86, -3.37 |
| 219.5 | Bg | 84, -3.36 |
| 222.1 | Bg | 87, -3.50 |
| 225.4 | Au | 85, -3.47 |
| 226.3 | Au | 87, -3.56 |
| 228.4 | Bu | 85, -3.54 |
| 229.6 | Ag | 87, -3.64 |
| 231.8 | Bu | 87, -3.65 |
| 232.9 | Ag | 88, -3.71 |
| 236.2 | Bu | 87, -3.72 |
| 239.0 | Bg | 87, -3.76 |
| 240.1 | Ag | 86, -3.76 |
| 246.2 | Bu | 87, -3.88 |
| 309.6 | Bu | 0, 0.00 |
| 317.8 | Ag | 0, 0.00 |
| 327.0 | Au | 0, 0.00 |
| 337.0 | Bg | 0, 0.00 |
| 343.1 | Ag | 0, 0.00 |
| 347.1 | Bu | 0, 0.00 |
| 353.3 | Au | 0, 0.00 |
| 410.3 | Bu | 0, -0.01 |
| 420.2 | Bg | 0, 0.00 |
| 432.4 | Ag | 0, 0.00 |
| 435.1 | Bg | 0, 0.00 |
| 447.8 | Au | 0, 0.00 |

For a small change of mass, or a mode that the element dominates, and unless the mode mixes with a near one of its own symmetry, a shift is close to ω[√(1 − s(1 − m/m′)) − 1], where m and m′ are the two masses and s is the element's share of the kinetic energy. That is exact for a diatomic molecule, and for any mode to first order in the change of mass. For the mode at 246 cm⁻¹ (Bu) with ⁵⁴Cr that is 246.2 × [√(1 − 0.868 × 0.0360) − 1] = -3.88 cm⁻¹, against -3.88 from the whole matrix. The shifts are harmonic, and leave out the change of volume and the disorder of a mixture of isotopes.

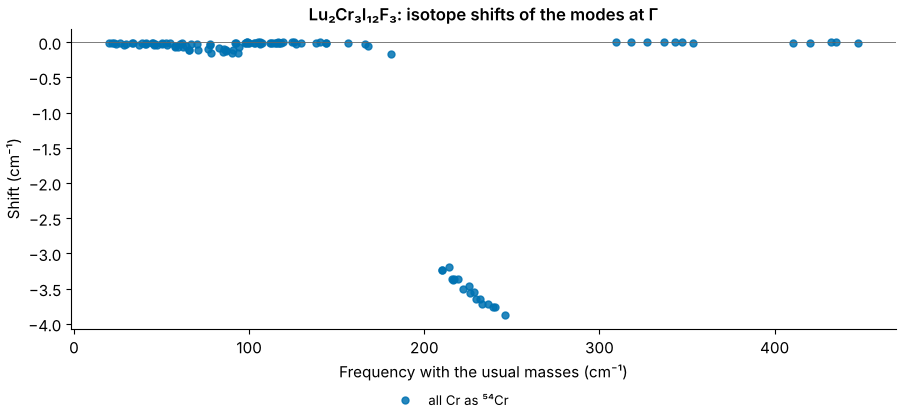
How far each real mode at Γ of polymorph S1 of Lu2Cr3I12F3 moves when all atoms of one element are given another isotope's mass.
